# Polymorphs under pressure: Si4SnPbO12, polymorph F1

DFT here is VASP in r²SCAN+rVV10.

The nominal charges in Si4SnPbO12 are Si +4, Sn +4, Pb +4 and O -2.

## The polymorphs of Si4SnPbO12 under pressure

Pressure favours the denser polymorph, since its free energy rises at a rate equal to its volume. All are counted from F1, which has the lowest free energy at 300 K among those calculated in DFT, though it need not have the lowest static energy. To first order, one that lies ΔF above it and differs in volume by ΔV overtakes it at P = −ΔF/ΔV, where one GPa times one Å³ is 6.2415 meV. The static energy ΔE gives a second estimate, without vibrations or the orderings' entropy.

No new runs are needed for this. A static energy is that of the polymorph's lowest state, as it was relaxed for the ranking in r²SCAN+rVV10, with no spin–orbit coupling, and a volume is the mean over its states by their shares at 300 K. The free energies are those of the polymorphs' ranking, which adds the learned potential's harmonic vibrations and the orderings' entropy to DFT's energies. A relaxation settles a volume only roughly, so a ΔV within a chosen 0.5%, here 0.047 Å³/atom, is taken to leave the crossing unresolved.

| polymorph | volume (Å³/atom) | ΔV (Å³/atom) | ΔF at 300 K (meV/atom) | static ΔE (meV/atom) | crossing at 300 K (GPa) | static crossing (GPa) |
| --- | --- | --- | --- | --- | --- | --- |
| F1 | 9.348 | 0.000 | 0.00 | 0.00 | — | — |
| F2 | 12.292 | +2.944 | +2.85 | +14.02 | none | none |
| F3 | 12.277 | +2.929 | +6.53 | +18.92 | none | none |
| S38 | 9.385 | +0.037 | +14.06 | +14.75 | unresolved | unresolved |
| S63 | 12.376 | +3.028 | +31.23 | +42.88 | none | none |

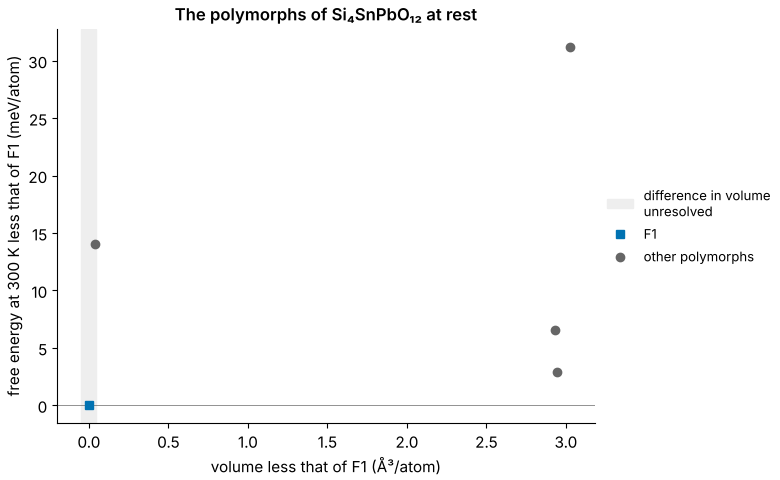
Each polymorph's free energy at 300 K against its static volume, both counted from those of F1. Pressure favours the points to the left.

First order neglects that two polymorphs may compress differently, so it holds only at a pressure that is small beside the bulk modulus. That of F1 is 241.9 GPa, and the order is followed to a fifth of it, 48.4 GPa. No polymorph that is more than 0.5% denser overtakes F1 at 300 K up to 48.4 GPa.

### How far to trust it

The thermal terms are the learned potential's and harmonic, which is poor for a polymorph with soft modes, and nothing here measures their error. The volumes are static ones at rest, so thermal expansion is left out. Only polymorphs that were calculated in DFT are compared, so a denser one that is high at rest would be missed, and so would decomposition into other compounds.
